# The orderings of Mg5Sb4S2O9 on framework F1

The nominal charges in Mg5Sb4S2O9 are Mg +2, Sb +3, S -2 and O -2. This lists ways in which its elements can be arranged on one framework, each relaxed, atoms and cell together. These energies come from a learned interatomic potential, not from DFT, and are for static structures at zero pressure.

Framework F1 was taken from state S3. In its cell of 40 atoms, O and S share sites, which gives 7315 arrangements. With the shared sites taken as alike it has space group P1, and 2 symmetry operations map the cell on itself. Symmetry leaves 3685 distinct ones, and all were relaxed. In 2445 the atoms left the framework as they relaxed.

The mean cell, in Å and degrees: a 8.322, b 9.668, c 10.024, α 111.0, β 113.0, γ 95.1
Its other atoms, in fractional coordinates:
Mg 0.596 0.307 0.762
Mg 0.186 0.165 0.521
Mg 0.890 0.241 0.662
Mg 0.023 0.500 0.985
Mg 0.318 0.336 0.915
Mg 0.081 0.806 0.257
Mg 0.679 0.679 0.985
Mg 0.389 0.737 0.152
Mg 0.530 0.003 0.495
Mg 0.829 0.860 0.425
Sb 0.241 0.535 0.734
Sb 0.405 0.646 0.435
Sb 0.280 0.948 0.745
Sb 0.853 0.663 0.779
Sb 0.767 0.063 0.257
Sb 0.888 0.149 0.928
Sb 0.800 0.450 0.232
Sb 0.353 0.183 0.303
The shared sites:
1 0.428 0.201 0.523
2 0.472 0.477 0.845
3 0.221 0.576 0.932
4 0.804 0.439 0.739
5 0.102 0.323 0.640
6 0.313 0.848 0.530
7 0.344 0.151 0.756
8 0.072 0.280 0.910
9 0.716 0.132 0.720
10 0.518 0.404 0.160
11 0.129 0.239 0.303
12 0.932 0.710 0.006
13 0.977 0.980 0.347
14 0.735 0.074 0.443
15 0.294 0.944 0.236
16 0.584 0.849 0.106
17 0.803 0.350 0.012
18 0.845 0.665 0.249
19 0.577 0.783 0.411
20 0.208 0.616 0.220
21 0.019 0.919 0.643
22 0.626 0.711 0.761

Each line gives the elements on the shared sites in that order, the space group before relaxing if it isn't P1, the number of arrangements that symmetry makes the same as this one, the relaxed volume in Å³/atom, and the energy in meV per atom above the lowest state of Mg5Sb4S2O9 that the search found. These are the 100 lowest of the 3685, in no order.

O O O O O O O O O O O O O O S O O S O O S S, ×2, 16.17, +39.2, left the framework
S O O O O O O O O S S O O O O O S O O O O O, ×2, 16.86, +38.7, left the framework
O O O O O O O S O O S O O O S O O O O O O S, ×2, 16.28, +31.8, left the framework
O O O O O O O O O S S O O O O O S O O O S O, ×2, 16.64, +29.1
O O O O O O O O O S S O O O S O O O O O S O, ×2, 16.60, +27.6
O O O O S O O O O S O O O O O O S O O O O S, ×2, 16.60, +34.3, left the framework
O O O O O O O O O S O O O O O O O S O O S S, ×2, 16.51, +37.2, left the framework
O O O S O O S O O O O O O O S O O S O O O O, ×1, 15.40, +36.6, left the framework
O O O O O O O S O S S O O O O O O O O O O S, ×2, 16.90, +41.8
O O O O O O O O O S S O O O O O O O S O O S, ×2, 17.01, +42.4
O O O O S S O O O O S O O O O O O O O O O S, ×2, 16.41, +43.4
O O O S O O O O O O O O O O O O O S O O S S, ×2, 16.47, +39.0, left the framework
O O O S O O O S O O S O O O O O O O O O O S, ×2, 16.25, +32.8, left the framework
O O O S S O O O O O O O O O S O O O O O O S, ×2, 15.85, +40.8, left the framework
O O O S O O O O O O S O O O S O O S O O O O, ×2, 15.54, +23.4, left the framework
O O O S O O O O O S O O O O O O S O O O O S, ×2, 16.05, +35.8
O O S O O O O O O S O O O S O O O O O O S O, ×1, 16.18, +31.0, left the framework
O O O O O S O O O S S O O O O O O O O O O S, ×2, 16.59, +23.5
O O O O O O O O O S S O O O S O O S O O O O, ×2, 16.37, +39.1, left the framework
O O S O O O O O O O S O O O O O O S O O O S, ×2, 16.79, +35.4, left the framework
O O O O S O O O O S S O O O O O O O O O S O, ×2, 17.09, +36.5
O O O S O O O O O S O O O O S O O O O O O S, ×2, 15.65, +29.2
O O O S O O O O O S S O O O O O O S O O O O, ×2, 16.10, +41.7, left the framework
O O O O O O O O O S O O O O S O S O O O O S, ×2, 16.46, +41.8
O O O S O O O O O O O O O O S O S O O O O S, ×2, 15.58, +35.6
O O O O O S O O O O S O O O S O O O O O O S, ×2, 16.14, +30.9
S O O O O O O O O S O O O O O O O O O O S S, ×2, 16.53, +38.2
O O O O O O O O O S O O O S O O O O O O S S, ×2, 16.88, +30.9, left the framework
O O O O O S O O O O S O O O O O S O O O O S, ×1, 16.40, +21.1
O O O O O O O O O S O S O O O O S O O O O S, ×2, 16.79, +38.2, left the framework
O O O O S O O O O S S O O O O O O O O O O S, ×2, 16.85, +27.2
O O O O S S O O O O O O O O O O S O O O O S, ×2, 16.20, +40.2
O O O S O O O S O O O O O O S O O O O O O S, ×2, 15.73, +35.2
O O O O O S O S O O S O O O O O O O O O O S, ×2, 16.27, +41.7
O O O O S O O O O O S O O O S O O O O O O S, ×2, 16.66, +38.5, left the framework
O O O O S O O O O O S O O O O O S O O O O S, ×2, 16.35, +31.3, left the framework
O O O O O O O O O O S O O O O O O S O O S S, ×2, 16.87, +35.4
O O O O O O O O O O S O O S O O O S O O O S, ×2, 16.67, +39.5, left the framework
O O O O O O O O O S O O O O O S S O O O O S, ×2, 16.57, +41.4
O O O O O O S O O O S O O O S O O S O O O O, ×2, 16.00, +36.5, left the framework
O O O O S S O O O S O O O O O O O O O O O S, ×2, 16.50, +37.8
O O O O O O O O O S S O O O S O O O O O O S, ×2, 16.64, +22.4
O O O O O O O O O S S O O O O O S O O O O S, ×2, 16.65, +18.5
S O O O O O O O O O S O O O O O O O O S O S, ×2, 16.13, +43.3, left the framework
O O O S O S O O O S O O O O O O O O O O O S, ×2, 16.23, +39.7
O O O S O O O O O S O O O O S O O S O O O O, ×2, 15.56, +43.5, left the framework
O O O S O O O O O O S O O O S O O O O O O S, ×1, 15.62, +9.9
O O O S O O O O O O O O O O S O S S O O O O, ×2, 15.44, +43.0, left the framework
O O O O O O O O O O S O O O S O S O O O O S, ×2, 16.15, +27.2
O O O O O S O O O S O O O O O O S O O O O S, ×2, 16.75, +35.7
O O O S O O O O O S S O O O O O O O O O O S, ×2, 16.38, +17.8
S O O O O O O O O O S O O O O O O O O O S S, ×2, 17.09, +34.8, left the framework
O O O O O O O O O O S O O S O O O O O O S S, ×2, 16.77, +32.3
O O O O O O O O O O S O O O S O O S O O O S, ×2, 16.13, +21.5, left the framework
O O O O O O O O O O S O O O O O S S O O O S, ×2, 16.32, +32.1, left the framework
O O O O S O O O O O S O O O O O O O O O S S, ×2, 16.94, +25.3
O O O O O S O O O O S O O O S O S O O O O O, ×2, 16.34, +43.9
O O O O O O O O O S O O O S O O S O O O S O, ×2, 16.56, +43.4, left the framework
O O O S O S O O O S S O O O O O O O O O O O, ×2, 16.26, +38.6
S O O O S O O O O O S O O O O O O O O O O S, ×2, 16.00, +41.7, left the framework
O O S O O O O O O O S O O O S O O S O O O O, ×2, 16.10, +40.9, left the framework
O O O O O O O O O S S O O O O O O S O O O S, ×2, 16.51, +32.0, left the framework
O O O O O S O O O S S O O O S O O O O O O O, ×2, 16.44, +42.9
O O O O O S O O O S S O O O O O S O O O O O, ×2, 16.56, +40.4
O O O S O O O O O O S O O O O O O S O O O S, ×2, 16.16, +23.4, left the framework
O O O O S O O O O O S O O O O O O S O O O S, ×2, 17.15, +41.7, left the framework
O O O S O O O O O O O O O O S O O S O O S O, ×2, 15.46, +43.8, left the framework
O O O O S S O O O O S O O O O O S O O O O O, ×2, 16.18, +40.7, left the framework
O O O S O O O S O O S O O O S O O O O O O O, ×2, 15.65, +32.5
O O O O O O O O O O S O O S S O O O O O O S, ×2, 16.34, +35.1
S O O O O O O O O O S O O O O O S O O O O S, ×2, 16.51, +32.9, left the framework
O O O S O O O O O O S O O S O O O O O O O S, ×2, 16.19, +38.7
O O O O O O O O O S S O O O O O O O O O S S, ×1, 16.79, +7.1
O O O O O O S O O O O O O O S O O S O O O S, ×2, 15.85, +41.1, left the framework
S O O O O O O O O S S O O O O O O O O O O S, ×2, 16.39, +22.2, left the framework
O O O O O O O O O S S O O S O O O O O O O S, ×2, 16.63, +35.1
S O O O O O O O O O S O O O O O S O O O S O, ×2, 16.84, +37.5, left the framework
O O O O O O O O O S O O O O O O S S O O O S, ×2, 16.29, +42.3, left the framework
O O O O S O O O O S O O O O O O O O O O S S, ×2, 16.88, +33.2
O O O S O O O O O S S O O O S O O O O O O O, ×2, 15.78, +30.3
O O O S O O O O O S S O O O O O S O O O O O, ×2, 16.25, +41.1
O O O S O O O O O O O O O O O O S S O O O S, ×2, 15.96, +42.6, left the framework
O O O S O O O O O O O O O O S O O S O O O S, ×2, 15.45, +23.2, left the framework
O O O O O O O O O O O O O O S O S S O O O S, ×2, 16.01, +41.5, left the framework
O O O O S O O O O O O O O O O O S O O O S S, ×2, 16.37, +43.6, left the framework
O O O S O O O O O O S O O O S O S O O O O O, ×2, 15.62, +38.7, left the framework
S O O O O O O O O S S O O O O O O O O O S O, ×2, 17.49, +35.1, left the framework
O O O O O O O O O S S O O S O O O O O O S O, ×2, 16.43, +34.3, left the framework
O O O O O O O O O O O O O S O O O S O O S S, ×2, 16.78, +41.9, left the framework
O O O S O O O O O S O O O O O O O S O O O S, ×2, 15.91, +37.3, left the framework
O O O O O O O O O S S O O O S O S O O O O O, ×2, 16.43, +43.1
O O O O O O O O O S O O O O S O O O O O S S, ×2, 17.02, +35.1
O O O O O O S O O O S O O O O O O S O O O S, ×1, 16.44, +33.0, left the framework
S O O O O S O O O O S O O O O O O O O O O S, ×2, 16.36, +36.4, left the framework
O O O S O O O O O O O O O S S O O O O O O S, ×2, 15.34, +43.1
O O O O O O O O O S O O O O O O S O O O S S, ×2, 16.48, +27.8
O O O O O O O O O S O O O S O O S O O O O S, ×2, 16.78, +34.2, left the framework
S O O O O O O O O S O O O O O O S O O O O S, ×2, 16.20, +36.8, left the framework
O O O O O O O S O O S O O O O O O S O O O S, ×2, 16.73, +42.6, left the framework
O O O O O O O O O S S O O O O O O S O O S O, ×2, 16.76, +41.9

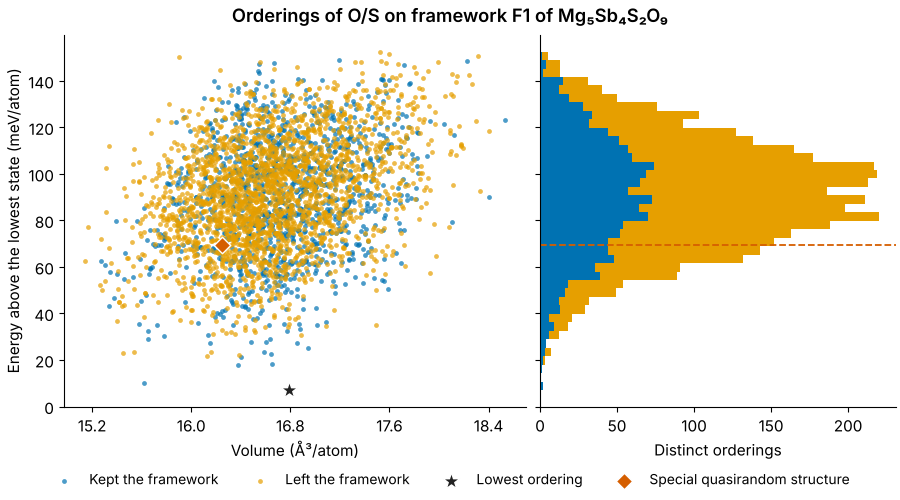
The 3,685 distinct orderings of O/S in the 40-atom cell of framework F1 lie from +7.1 to +152.6 meV/atom once relaxed. The special quasirandom structure lies at +69.6. The mean over all arrangements is +90.9. In 2,445 the atoms left the framework.
